# The orderings of Zr2Ti2Mn3Fe2Sn3F44 on framework F2

The nominal charges in Zr2Ti2Mn3Fe2Sn3F44 are Zr +4, Ti +4, Mn +4, Fe +2, Sn +4 and F -1. This lists ways in which its elements can be arranged on one framework, each relaxed, atoms and cell together. These energies come from a learned interatomic potential, not from DFT, and are for static structures at zero pressure.

Framework F2 was taken from state S9. In its cell of 56 atoms, Ti, Mn, Fe, Zr and Sn share sites, which gives 1663200 arrangements. With the shared sites taken as alike it has space group P21, and 2 symmetry operations map the cell on itself. 1332 distinct ones were relaxed. A lattice cluster expansion proposed most of them, by importance sampling, but every energy is the potential's own. In 2 the atoms left the framework as they relaxed.

The mean cell, in Å and degrees: a 7.620, b 10.333, c 10.218, α 90.0, β 89.9, γ 66.7
Its other atoms, in fractional coordinates:
F 0.421 0.004 0.189
F 0.923 0.505 0.310
F 0.446 0.817 0.001
F 0.367 0.194 0.003
F 0.911 0.489 0.691
F 0.408 0.996 0.809
F 0.883 0.683 0.506
F 0.964 0.304 0.500
F 0.263 0.264 0.308
F 0.791 0.272 0.279
F 0.291 0.767 0.226
F 0.763 0.771 0.190
F 0.065 0.234 0.818
F 0.537 0.229 0.784
F 0.033 0.729 0.728
F 0.569 0.730 0.692
F 0.619 0.078 0.369
F 0.120 0.588 0.130
F 0.706 0.424 0.868
F 0.621 0.575 0.135
F 0.202 0.432 0.863
F 0.711 0.924 0.631
F 0.122 0.064 0.359
F 0.208 0.909 0.633
F 0.070 0.817 0.015
F 0.943 0.991 0.821
F 0.447 0.480 0.686
F 0.579 0.299 0.490
F 0.250 0.687 0.521
F 0.386 0.508 0.325
F 0.876 0.021 0.180
F 0.752 0.200 0.986
F 0.883 0.085 0.561
F 0.348 0.108 0.561
F 0.474 0.889 0.440
F 0.959 0.890 0.417
F 0.451 0.412 0.064
F 0.977 0.394 0.057
F 0.850 0.613 0.940
F 0.367 0.607 0.920
F 0.684 0.962 0.984
F 0.193 0.446 0.521
F 0.135 0.051 0.020
F 0.647 0.539 0.489
The shared sites:
1 0.464 0.909 0.634
2 0.907 0.010 0.997
3 0.960 0.415 0.866
4 0.360 0.088 0.366
5 0.864 0.592 0.135
6 0.921 0.492 0.500
7 0.408 0.009 0.999
8 0.841 0.131 0.382
9 0.482 0.368 0.889
10 0.995 0.847 0.597
11 0.331 0.654 0.095
12 0.421 0.491 0.502

Each line gives the elements on the shared sites in that order, the space group before relaxing if it isn't P1, the number of arrangements that symmetry makes the same as this one, the relaxed volume in Å³/atom, and the energy in meV per atom above the lowest state of Zr2Ti2Mn3Fe2Sn3F44 that the search found. These are the 100 lowest of the 1332, in no order.

Mn Sn Mn Ti Fe Mn Fe Sn Zr Ti Zr Sn, ×2, 12.59, +9.2
Mn Sn Fe Mn Ti Mn Fe Ti Zr Zr Sn Sn, ×2, 12.61, +9.1
Fe Sn Mn Ti Mn Mn Fe Zr Zr Sn Sn Ti, ×2, 12.55, +8.9
Fe Ti Mn Ti Mn Mn Fe Sn Zr Zr Sn Sn, ×2, 12.56, +9.3
Fe Ti Mn Ti Mn Fe Mn Zr Zr Sn Sn Sn, ×2, 12.55, +8.9
Mn Ti Ti Fe Mn Fe Mn Sn Zr Zr Sn Sn, ×2, 12.59, +8.8
Mn Ti Ti Mn Fe Mn Fe Sn Zr Zr Sn Sn, ×2, 12.56, +9.2
Ti Ti Fe Mn Mn Fe Mn Zr Zr Sn Sn Sn, ×2, 12.59, +9.6
Ti Ti Mn Fe Mn Fe Mn Zr Sn Sn Zr Sn, ×2, 12.55, +9.8
Ti Sn Mn Mn Mn Fe Fe Sn Zr Zr Ti Sn, ×2, 12.57, +9.9
Ti Sn Fe Mn Mn Mn Fe Ti Zr Sn Zr Sn, ×2, 12.60, +9.2
Sn Sn Fe Mn Mn Mn Fe Ti Zr Sn Zr Ti, ×2, 12.86, +10.1
Mn Sn Mn Ti Mn Fe Fe Zr Zr Sn Ti Sn, ×2, 12.56, +9.8
Mn Ti Mn Ti Mn Fe Fe Zr Sn Sn Zr Sn, ×2, 12.63, +9.5
Mn Sn Mn Ti Mn Fe Fe Sn Sn Zr Zr Ti, ×2, 12.68, +8.1
Fe Ti Ti Mn Mn Fe Mn Zr Sn Sn Zr Sn, ×2, 12.55, +9.2
Mn Sn Fe Ti Mn Fe Mn Zr Zr Sn Sn Ti, ×2, 12.60, +9.9
Sn Sn Mn Mn Fe Mn Fe Ti Zr Zr Sn Ti, ×2, 12.80, +8.9
Ti Sn Fe Mn Mn Fe Mn Ti Sn Zr Zr Sn, ×2, 12.71, +10.0
Ti Sn Mn Mn Fe Mn Fe Ti Zr Zr Sn Sn, ×2, 12.79, +7.7
Mn Sn Mn Ti Mn Fe Fe Zr Zr Ti Sn Sn, ×2, 12.56, +9.1
Mn Sn Mn Ti Mn Fe Fe Zr Zr Sn Sn Ti, ×2, 12.67, +7.5
Mn Ti Mn Fe Ti Mn Fe Sn Sn Zr Zr Sn, ×2, 12.57, +8.5
Ti Sn Fe Fe Mn Mn Mn Sn Ti Zr Zr Sn, ×2, 12.68, +8.8
Mn Sn Mn Ti Fe Fe Mn Zr Zr Sn Sn Ti, ×2, 12.57, +8.5
Mn Ti Mn Ti Fe Fe Mn Sn Zr Zr Sn Sn, ×2, 12.55, +8.6
Fe Sn Ti Mn Mn Fe Mn Zr Zr Sn Sn Ti, ×2, 12.61, +9.3
Mn Sn Ti Mn Fe Mn Fe Sn Sn Zr Zr Ti, ×2, 12.55, +9.9
Mn Sn Ti Fe Mn Fe Mn Zr Zr Sn Ti Sn, ×2, 12.76, +9.4
Fe Sn Mn Ti Mn Fe Mn Sn Zr Zr Ti Sn, ×2, 12.61, +9.1
Fe Sn Mn Mn Mn Ti Fe Zr Sn Ti Zr Sn, ×2, 12.88, +10.2
Ti Fe Mn Mn Ti Mn Fe Sn Zr Zr Sn Sn, ×2, 12.66, +8.5
Mn Sn Ti Mn Mn Fe Fe Zr Sn Sn Zr Ti, ×2, 12.66, +8.7
Fe Sn Mn Mn Ti Mn Fe Sn Zr Zr Sn Ti, ×2, 12.58, +10.2
Ti Ti Mn Mn Fe Mn Fe Sn Zr Zr Sn Sn, ×2, 12.58, +9.9
Ti Ti Mn Mn Fe Fe Mn Zr Zr Sn Sn Sn, ×2, 12.59, +8.6
Ti Ti Mn Fe Mn Mn Fe Zr Zr Sn Sn Sn, ×2, 12.61, +8.7
Ti Sn Fe Mn Mn Fe Mn Zr Sn Sn Zr Ti, ×2, 12.55, +9.3
Ti Sn Fe Mn Mn Mn Fe Sn Sn Zr Zr Ti, ×2, 12.55, +8.6
Ti Sn Mn Mn Fe Mn Fe Zr Zr Sn Sn Ti, ×2, 12.59, +8.9
Mn Sn Mn Mn Ti Fe Fe Sn Ti Zr Zr Sn, ×2, 12.56, +9.1
Mn Sn Fe Ti Mn Fe Mn Zr Ti Sn Zr Sn, ×2, 12.66, +9.5
Sn Sn Mn Mn Fe Mn Fe Ti Zr Sn Zr Ti, ×2, 12.81, +9.6
Ti Ti Mn Mn Mn Fe Fe Zr Zr Sn Sn Sn, ×2, 12.69, +6.9
Ti Ti Mn Fe Fe Mn Mn Zr Zr Sn Sn Sn, ×2, 12.54, +9.8
Ti Sn Fe Fe Mn Mn Mn Zr Sn Ti Zr Sn, ×2, 12.68, +9.5
Ti Sn Mn Mn Mn Fe Fe Sn Zr Zr Sn Ti, ×2, 12.64, +8.1
Ti Sn Mn Mn Fe Mn Fe Ti Zr Sn Zr Sn, ×2, 12.62, +8.8
Sn Ti Mn Mn Mn Fe Fe Zr Zr Sn Sn Ti, ×2, 12.75, +8.9
Ti Sn Fe Mn Mn Mn Fe Ti Sn Zr Zr Sn, ×2, 12.76, +8.2
Ti Sn Mn Fe Mn Mn Fe Ti Zr Zr Sn Sn, ×2, 12.78, +9.5
Sn Sn Fe Mn Mn Mn Fe Ti Sn Zr Zr Ti, ×2, 12.79, +9.5
Ti Ti Mn Mn Mn Fe Fe Sn Zr Sn Zr Sn, ×2, 12.63, +8.4
Sn Sn Mn Mn Fe Mn Fe Sn Zr Ti Zr Ti, ×2, 12.89, +10.2
Ti Sn Mn Mn Fe Mn Fe Sn Zr Sn Zr Ti, ×2, 12.50, +9.8
Mn Ti Mn Ti Mn Fe Fe Sn Sn Zr Zr Sn, ×2, 12.66, +8.3
Mn Sn Mn Ti Mn Fe Fe Zr Sn Sn Zr Ti, ×2, 12.63, +8.1
Mn Ti Mn Fe Ti Fe Mn Zr Zr Sn Sn Sn, ×2, 12.60, +9.7
Fe Ti Ti Mn Fe Mn Mn Zr Sn Sn Zr Sn, ×2, 12.49, +9.9
Fe Ti Sn Mn Mn Fe Mn Zr Zr Sn Ti Sn, ×2, 12.83, +9.5
Mn Sn Fe Ti Mn Mn Fe Ti Zr Sn Zr Sn, ×2, 12.78, +8.5
Mn Ti Mn Ti Fe Fe Mn Sn Sn Zr Zr Sn, ×2, 12.58, +9.6
Mn Sn Fe Ti Mn Mn Fe Zr Zr Sn Sn Ti, ×2, 12.59, +9.8
Mn Ti Mn Mn Ti Fe Fe Sn Zr Zr Sn Sn, ×2, 12.66, +8.1
Mn Sn Fe Fe Ti Mn Mn Sn Sn Zr Zr Ti, ×2, 12.62, +9.3
Ti Sn Mn Fe Mn Mn Fe Sn Sn Zr Zr Ti, ×2, 12.55, +10.2
Sn Ti Mn Fe Mn Fe Mn Zr Zr Sn Ti Sn, ×2, 12.86, +9.3
Ti Sn Mn Mn Mn Fe Fe Sn Sn Zr Zr Ti, ×2, 12.67, +8.6
Ti Sn Mn Mn Mn Fe Fe Zr Zr Sn Ti Sn, ×2, 12.58, +9.8
Mn Ti Ti Mn Fe Fe Mn Sn Zr Zr Sn Sn, ×2, 12.54, +9.0
Mn Sn Ti Mn Fe Mn Fe Sn Zr Zr Sn Ti, ×2, 12.56, +9.2
Fe Mn Mn Ti Fe Mn Ti Zr Zr Sn Sn Sn, ×2, 12.60, +10.0
Ti Fe Mn Mn Ti Mn Fe Sn Sn Zr Zr Sn, ×2, 12.65, +9.8
Mn Sn Mn Ti Mn Fe Fe Sn Zr Ti Zr Sn, ×2, 12.58, +8.6
Ti Sn Mn Mn Mn Fe Fe Ti Zr Sn Zr Sn, ×2, 12.62, +8.4
Ti Ti Fe Mn Mn Fe Mn Zr Sn Sn Zr Sn, ×2, 12.56, +8.6
Ti Ti Mn Fe Mn Fe Mn Zr Zr Sn Sn Sn, ×2, 12.58, +8.3
Ti Ti Mn Mn Fe Mn Fe Zr Zr Sn Sn Sn, ×2, 12.62, +9.3
Ti Sn Mn Mn Fe Mn Fe Sn Zr Zr Sn Ti, ×2, 12.58, +8.8
Ti Sn Fe Mn Mn Mn Fe Zr Sn Sn Zr Ti, ×2, 12.54, +9.2
Mn Sn Mn Ti Ti Mn Fe Fe Zr Sn Zr Sn, ×2, 12.83, +10.0
Mn Ti Sn Ti Mn Fe Mn Sn Zr Zr Sn Fe, ×2, 12.86, +9.4
Ti Ti Mn Mn Mn Fe Fe Sn Zr Zr Sn Sn, ×2, 12.64, +8.5
Ti Sn Mn Mn Mn Fe Fe Zr Zr Sn Sn Ti, ×2, 12.70, +7.0
Ti Sn Mn Mn Mn Fe Fe Zr Zr Ti Sn Sn, ×2, 12.60, +9.9
Mn Sn Fe Sn Mn Mn Fe Ti Zr Sn Zr Ti, ×2, 12.90, +10.2
Fe Sn Mn Ti Mn Fe Mn Zr Zr Sn Ti Sn, ×2, 12.62, +8.8
Mn Sn Ti Fe Mn Fe Mn Sn Zr Zr Ti Sn, ×2, 12.79, +7.7
Mn Sn Fe Mn Ti Mn Fe Ti Sn Zr Zr Sn, ×2, 12.62, +8.8
Mn Ti Ti Mn Mn Fe Fe Zr Sn Sn Zr Sn, ×2, 12.67, +8.9
Fe Ti Sn Mn Mn Fe Mn Zr Ti Zr Sn Sn, ×2, 12.90, +9.6
Ti Sn Mn Mn Fe Mn Fe Ti Sn Zr Zr Sn, ×2, 12.75, +9.4
Mn Ti Mn Ti Mn Fe Fe Zr Zr Sn Sn Sn, ×2, 12.68, +7.7
Ti Sn Fe Mn Mn Fe Mn Zr Ti Sn Zr Sn, ×2, 12.60, +9.6
Mn Sn Ti Mn Mn Fe Fe Ti Zr Zr Sn Sn, ×2, 12.57, +9.9
Mn Sn Mn Mn Ti Fe Fe Sn Sn Zr Zr Ti, ×2, 12.67, +7.7
Mn Sn Mn Ti Fe Mn Fe Zr Zr Sn Sn Ti, ×2, 12.56, +8.7
Mn Sn Mn Ti Fe Mn Fe Zr Zr Ti Sn Sn, ×2, 12.76, +8.2
Mn Sn Fe Ti Mn Mn Fe Sn Sn Zr Zr Ti, ×2, 12.57, +8.9
Mn Ti Mn Ti Fe Fe Mn Zr Zr Sn Sn Sn, ×2, 12.57, +8.6

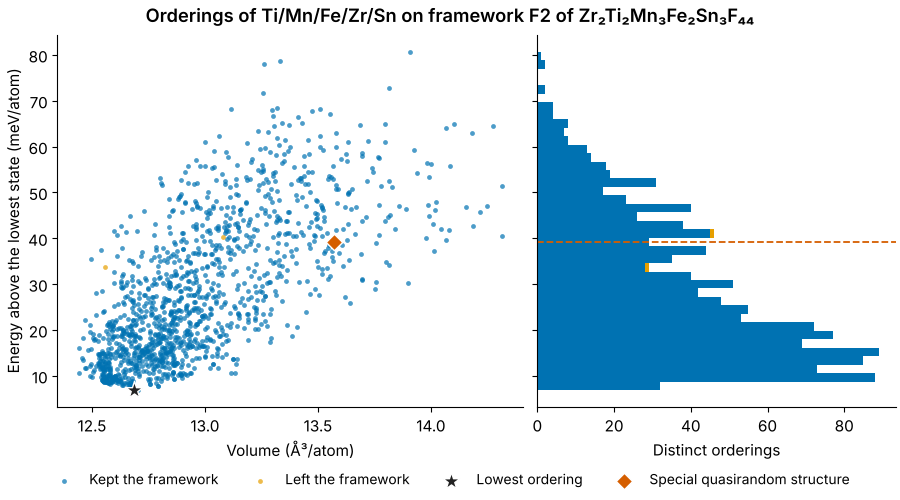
A sample of 1,332 orderings of Ti/Mn/Fe/Zr/Sn in the 56-atom cell of framework F2, weighted towards low energies, lies from +6.9 to +80.7 meV/atom once relaxed. The special quasirandom structure lies at +39.2. In 2 the atoms left the framework.
